# Powder patterns and thermal motion: Ta5Sb4As5Se8N18, polymorph S3

DFT here is VASP in r²SCAN+rVV10.

The nominal charges in Ta5Sb4As5Se8N18 are Ta +5, Sb +5, As +5, Se -2 and N -3.

The phonons here are calculated in the learned interatomic potential that was used for the structure search.

A powder pattern is how a laboratory would recognise the phase. The lines' places follow from the cell by Bragg's law, λ = 2d sin θ, and their strengths from the structure factor F = Σ f·exp(−2π² g·U·g)·exp(2πi g·r), summed over the atoms. Here g is the reciprocal vector of length 1/d, r an atom's place, U its tensor of mean square displacements, and f its scattering strength. For X-rays f starts at the atomic number and falls with sin θ/λ, and for neutrons it's a fixed length, which doesn't grow with the atomic number. Both come from standard tables for neutral, natural atoms. The wavelength is set to λ = 1.5406 Å (copper Kα₁) throughout.

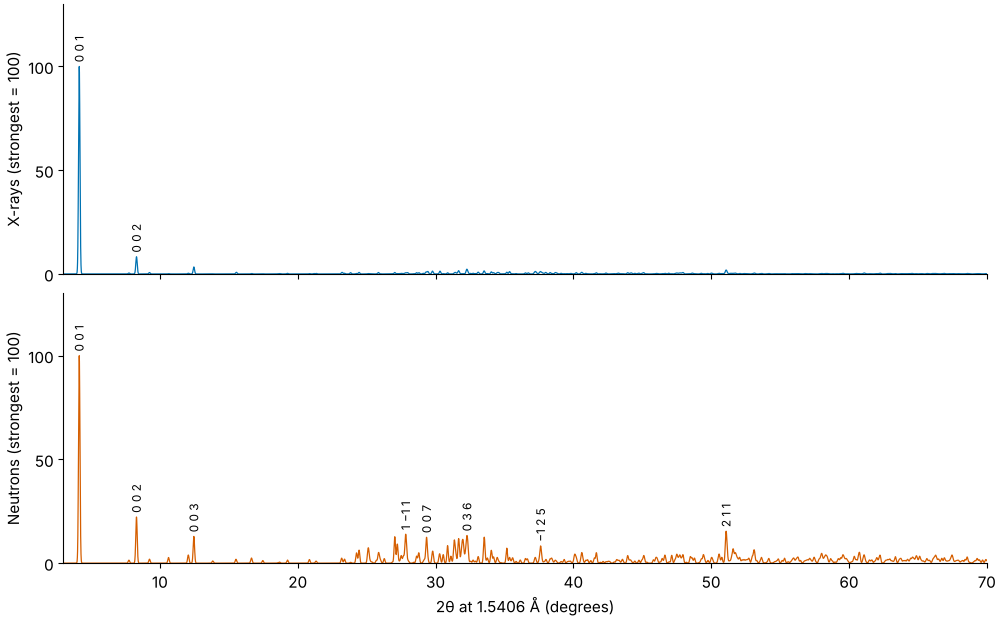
The calculated powder pattern of S3, for X-rays (top) and neutrons (bottom). Lines are given a full width of 0.12°, and some strong peaks are labelled, in the conventional cell of S3, by the reflection that adds the most at their top.

## Polymorph S3

DFT's static cell, in P1, has a = 3.576, b = 11.627 and c = 21.493 Å, with α = 82.4°, β = 86.8° and γ = 81.2°. No thermal expansion could be calculated for it, so that cell is used, and a warm sample's lines would shift.

Its harmonic phonons in the learned potential aren't all real as interpolated, so no thermal factors are applied, and the lines at high angles are too strong.

### The strongest X-ray line, worked through

For 0 0 1, d = 21.2880 Å, so 2θ = 4.15° and sin θ/λ = 0.0235 per Å. Each element's sum is over its atoms in the calculated cell of 40, and holds their phases.

| Element | f (electrons) | Sum, real part | Imaginary part |
| --- | --- | --- | --- |
| N | 6.95 | −10.107 | 0.059 |
| As | 32.82 | 2.706 | −0.258 |
| Se | 33.83 | 2.708 | −2.708 |
| Sb | 50.75 | 2.639 | 2.433 |
| Ta | 72.68 | 1.276 | −4.670 |

Adding f times each sum gives |F| = 461.6 electrons. The line's strength is |F|² times the number of equivalent reflections, 2, times the Lorentz and polarisation factor (1 + cos²2θ)/(sin²θ·cos θ) = 1524.5. Neutrons have the same form without the factor 1 + cos²2θ.

### Lines

From 2θ = 3.1° to 70°, 209 distinct reflections reach 1% of the strongest for X-rays or for neutrons. These are the 150 strongest. Reflections that overlap are listed apart.

| h k l | d (Å) | 2θ (°) | Equivalents | X-ray F (electrons) | X-ray strength (strongest = 100) | Neutron F (fm) | Neutron strength (strongest = 100) |
| --- | --- | --- | --- | --- | --- | --- | --- |
| 0 0 1 | 21.2880 | 4.15 | 2 | 461.6 | 100.0 | 52.2 | 100.0 |
| 0 1 0 | 11.3979 | 7.75 | 2 | 58.5 | 0.5 | 11.7 | 1.4 |
| 0 0 2 | 10.6440 | 8.30 | 2 | 252.4 | 7.4 | 49.0 | 22.1 |
| 0 1 −1 | 9.5598 | 9.24 | 2 | 84.8 | 0.7 | 16.0 | 1.9 |
| 0 1 2 | 8.3195 | 10.63 | 2 | 47.1 | 0.2 | 21.9 | 2.7 |
| 0 1 −2 | 7.3323 | 12.06 | 2 | 78.4 | 0.3 | 29.9 | 3.9 |
| 0 0 3 | 7.0960 | 12.46 | 2 | 255.9 | 3.4 | 56.0 | 12.9 |
| 0 0 4 | 5.3220 | 16.64 | 2 | 40.2 | 0.0 | 30.7 | 2.2 |
| 0 1 −4 | 4.6050 | 19.26 | 2 | 116.4 | 0.3 | 29.1 | 1.5 |
| 0 0 5 | 4.2576 | 20.85 | 2 | 99.4 | 0.2 | 34.0 | 1.7 |
| 0 1 −5 | 3.8333 | 23.18 | 2 | 157.5 | 0.4 | 43.0 | 2.2 |
| 0 3 0 | 3.7993 | 23.40 | 2 | 154.1 | 0.3 | 40.1 | 1.9 |
| 0 2 −4 | 3.6662 | 24.26 | 2 | 135.3 | 0.2 | 55.2 | 3.4 |
| 0 3 −1 | 3.6613 | 24.29 | 2 | 40.7 | 0.0 | 39.9 | 1.8 |
| 0 2 5 | 3.6376 | 24.45 | 2 | 239.7 | 0.7 | 75.6 | 6.3 |
| 0 0 6 | 3.5480 | 25.08 | 2 | 100.8 | 0.1 | 53.1 | 2.9 |
| 0 3 3 | 3.5401 | 25.14 | 2 | 86.6 | 0.1 | 71.2 | 5.3 |
| 0 3 −2 | 3.4435 | 25.85 | 2 | 246.2 | 0.7 | 64.0 | 4.0 |
| 1 1 −1 | 3.4344 | 25.92 | 2 | 58.7 | 0.0 | 47.4 | 2.2 |
| 1 0 2 | 3.3884 | 26.28 | 2 | 56.9 | 0.0 | 47.7 | 2.2 |
| 0 3 4 | 3.2946 | 27.04 | 2 | 258.1 | 0.7 | 118.6 | 12.7 |
| 0 1 −6 | 3.2727 | 27.23 | 2 | 48.6 | 0.0 | 99.6 | 8.9 |
| 1 −1 0 | 3.2402 | 27.51 | 2 | 114.9 | 0.1 | 60.4 | 3.2 |
| 0 2 −5 | 3.2218 | 27.67 | 2 | 33.6 | 0.0 | 59.1 | 3.0 |
| 1 0 3 | 3.2081 | 27.79 | 2 | 186.5 | 0.3 | 55.6 | 2.7 |
| −1 1 1 | 3.2044 | 27.82 | 2 | 68.5 | 0.0 | 72.1 | 4.5 |
| 1 −1 1 | 3.2021 | 27.84 | 2 | 93.1 | 0.1 | 70.6 | 4.3 |
| 0 2 6 | 3.1981 | 27.87 | 2 | 169.1 | 0.3 | 76.8 | 5.0 |
| 1 0 −3 | 3.1162 | 28.62 | 2 | 256.2 | 0.6 | 63.9 | 3.3 |
| −1 1 2 | 3.1018 | 28.76 | 2 | 84.6 | 0.1 | 49.2 | 1.9 |
| 1 −1 2 | 3.0977 | 28.80 | 2 | 246.0 | 0.5 | 64.8 | 3.4 |
| 1 2 3 | 3.0565 | 29.19 | 2 | 59.8 | 0.0 | 43.2 | 1.5 |
| 0 0 7 | 3.0411 | 29.34 | 2 | 170.2 | 0.3 | 115.2 | 10.3 |
| 0 1 7 | 3.0351 | 29.40 | 2 | 114.8 | 0.1 | 51.3 | 2.0 |
| 1 2 −2 | 2.9984 | 29.77 | 2 | 391.6 | 1.3 | 74.3 | 4.2 |
| 1 0 4 | 2.9929 | 29.83 | 2 | 127.6 | 0.1 | 57.5 | 2.5 |
| −1 1 3 | 2.9501 | 30.27 | 2 | 89.6 | 0.1 | 62.7 | 2.9 |
| 1 −1 3 | 2.9448 | 30.33 | 2 | 400.6 | 1.3 | 57.0 | 2.4 |
| 0 3 −4 | 2.9230 | 30.56 | 2 | 151.4 | 0.2 | 75.6 | 4.1 |
| 1 0 −4 | 2.8941 | 30.87 | 2 | 233.1 | 0.4 | 80.3 | 4.5 |
| 1 2 4 | 2.8935 | 30.88 | 2 | 134.4 | 0.1 | 74.4 | 3.9 |
| 0 4 1 | 2.8723 | 31.11 | 2 | 33.1 | 0.0 | 69.3 | 3.3 |
| 0 2 −6 | 2.8550 | 31.31 | 2 | 27.7 | 0.0 | 50.7 | 1.8 |
| 0 1 −7 | 2.8503 | 31.36 | 2 | 11.9 | 0.0 | 54.3 | 2.0 |
| 0 4 0 | 2.8495 | 31.37 | 2 | 230.6 | 0.4 | 105.9 | 7.7 |
| 1 1 −4 | 2.8410 | 31.46 | 2 | 220.8 | 0.4 | 76.0 | 3.9 |
| 1 2 −3 | 2.8249 | 31.65 | 2 | 329.2 | 0.8 | 77.6 | 4.0 |
| 1 3 1 | 2.8219 | 31.68 | 2 | 225.2 | 0.4 | 80.3 | 4.3 |
| 1 1 5 | 2.8206 | 31.70 | 2 | 196.3 | 0.3 | 72.4 | 3.5 |
| −1 2 1 | 2.8084 | 31.84 | 2 | 97.2 | 0.1 | 59.6 | 2.4 |
| 1 3 0 | 2.8010 | 31.93 | 2 | 74.6 | 0.0 | 106.0 | 7.4 |
| 1 3 2 | 2.7938 | 32.01 | 2 | 129.7 | 0.1 | 114.0 | 8.6 |
| 1 −2 1 | 2.7842 | 32.12 | 2 | 74.3 | 0.0 | 59.2 | 2.3 |
| 0 4 −1 | 2.7786 | 32.19 | 2 | 54.0 | 0.0 | 64.0 | 2.7 |
| 0 3 6 | 2.7732 | 32.25 | 2 | 491.6 | 1.7 | 110.4 | 7.9 |
| 1 0 5 | 2.7679 | 32.32 | 2 | 241.5 | 0.4 | 78.1 | 3.9 |
| 1 −1 4 | 2.7647 | 32.36 | 2 | 243.0 | 0.4 | 79.3 | 4.1 |
| 1 3 −1 | 2.7343 | 32.72 | 2 | 220.8 | 0.3 | 48.2 | 1.5 |
| 1 −2 2 | 2.7044 | 33.10 | 2 | 346.9 | 0.8 | 70.8 | 3.1 |
| 0 3 −5 | 2.6725 | 33.50 | 2 | 298.1 | 0.6 | 65.5 | 2.6 |
| 1 0 −5 | 2.6705 | 33.53 | 2 | 269.0 | 0.5 | 82.5 | 4.1 |
| 0 4 −2 | 2.6698 | 33.54 | 2 | 244.8 | 0.4 | 90.5 | 4.9 |
| 0 1 8 | 2.6667 | 33.58 | 2 | 142.5 | 0.1 | 56.1 | 1.9 |
| −1 2 3 | 2.6516 | 33.78 | 2 | 125.3 | 0.1 | 53.1 | 1.7 |
| 1 3 −2 | 2.6311 | 34.05 | 2 | 397.9 | 1.0 | 101.7 | 6.1 |
| 1 1 −5 | 2.6192 | 34.21 | 2 | 308.3 | 0.6 | 71.1 | 2.9 |
| 1 1 6 | 2.5997 | 34.47 | 2 | 312.1 | 0.6 | 68.1 | 2.7 |
| 1 0 6 | 2.5496 | 35.17 | 2 | 373.0 | 0.8 | 112.9 | 7.0 |
| 0 3 7 | 2.5351 | 35.38 | 2 | 353.4 | 0.7 | 53.3 | 1.6 |
| 1 3 5 | 2.4829 | 36.15 | 2 | 59.8 | 0.0 | 53.6 | 1.5 |
| 1 0 −6 | 2.4584 | 36.52 | 2 | 273.0 | 0.4 | 63.0 | 2.0 |
| 1 2 −5 | 2.4492 | 36.66 | 2 | 135.3 | 0.1 | 62.6 | 2.0 |
| 1 1 −6 | 2.4109 | 37.27 | 2 | 360.0 | 0.7 | 54.5 | 1.5 |
| 0 4 −4 | 2.3899 | 37.61 | 2 | 397.2 | 0.8 | 81.6 | 3.3 |
| −1 2 5 | 2.3883 | 37.63 | 2 | 128.2 | 0.1 | 88.3 | 3.8 |
| 1 −3 1 | 2.3846 | 37.69 | 2 | 125.0 | 0.1 | 58.2 | 1.7 |
| 0 0 9 | 2.3653 | 38.01 | 2 | 56.5 | 0.0 | 57.4 | 1.6 |
| 1 4 −1 | 2.3484 | 38.30 | 2 | 177.3 | 0.2 | 60.5 | 1.7 |
| 1 3 6 | 2.3415 | 38.41 | 2 | 120.2 | 0.1 | 66.0 | 2.0 |
| 1 −3 3 | 2.2484 | 40.07 | 2 | 83.8 | 0.0 | 71.0 | 2.2 |
| −1 3 4 | 2.2460 | 40.12 | 2 | 69.4 | 0.0 | 64.1 | 1.8 |
| 0 4 −5 | 2.2412 | 40.21 | 2 | 267.8 | 0.3 | 61.6 | 1.6 |
| −1 1 7 | 2.2201 | 40.60 | 2 | 313.9 | 0.4 | 60.6 | 1.6 |
| 1 3 −5 | 2.2193 | 40.62 | 2 | 184.7 | 0.1 | 61.7 | 1.6 |
| 1 −2 6 | 2.1731 | 41.52 | 2 | 159.8 | 0.1 | 68.7 | 1.9 |
| 1 2 8 | 2.1659 | 41.67 | 2 | 358.1 | 0.5 | 108.4 | 4.8 |
| −1 1 8 | 2.0588 | 43.94 | 2 | 312.7 | 0.4 | 89.5 | 3.0 |
| 1 5 −1 | 2.0232 | 44.76 | 2 | 330.1 | 0.4 | 62.7 | 1.4 |
| 1 −4 2 | 2.0083 | 45.11 | 2 | 357.0 | 0.4 | 80.2 | 2.3 |
| −1 4 4 | 1.9791 | 45.81 | 2 | 164.2 | 0.1 | 67.7 | 1.6 |
| 1 5 −2 | 1.9723 | 45.98 | 2 | 266.7 | 0.2 | 81.0 | 2.2 |
| −1 2 8 | 1.9686 | 46.07 | 2 | 216.9 | 0.2 | 75.7 | 2.0 |
| 1 −3 6 | 1.9469 | 46.61 | 2 | 156.4 | 0.1 | 63.9 | 1.4 |
| 1 3 9 | 1.9265 | 47.14 | 2 | 193.4 | 0.1 | 107.2 | 3.8 |
| −1 4 5 | 1.9175 | 47.37 | 2 | 223.7 | 0.2 | 66.3 | 1.4 |
| 0 6 1 | 1.9136 | 47.47 | 2 | 282.4 | 0.2 | 65.2 | 1.4 |
| 0 6 2 | 1.9122 | 47.51 | 2 | 236.0 | 0.2 | 78.6 | 2.0 |
| 0 2 11 | 1.9071 | 47.65 | 2 | 270.1 | 0.2 | 67.8 | 1.5 |
| 1 −2 8 | 1.9043 | 47.72 | 2 | 242.7 | 0.2 | 79.4 | 2.0 |
| 0 3 −9 | 1.9033 | 47.75 | 2 | 289.4 | 0.3 | 68.6 | 1.5 |
| 0 6 3 | 1.8956 | 47.95 | 2 | 370.9 | 0.4 | 83.3 | 2.2 |
| 1 5 6 | 1.8952 | 47.96 | 2 | 301.8 | 0.3 | 71.2 | 1.6 |
| 1 4 −6 | 1.8759 | 48.49 | 2 | 156.2 | 0.1 | 98.8 | 3.1 |
| 0 6 −1 | 1.8714 | 48.61 | 2 | 313.5 | 0.3 | 87.1 | 2.4 |
| 0 6 4 | 1.8650 | 48.79 | 2 | 189.7 | 0.1 | 87.3 | 2.4 |
| −1 4 6 | 1.8472 | 49.29 | 2 | 319.5 | 0.3 | 79.1 | 1.9 |
| 1 −3 7 | 1.8422 | 49.43 | 2 | 120.5 | 0.0 | 95.7 | 2.8 |
| −1 5 1 | 1.8038 | 50.56 | 2 | 201.4 | 0.1 | 68.8 | 1.4 |
| 1 6 2 | 1.8028 | 50.59 | 2 | 233.0 | 0.1 | 89.1 | 2.3 |
| −1 5 2 | 1.7968 | 50.77 | 2 | 270.2 | 0.2 | 96.5 | 2.7 |
| 2 1 1 | 1.7872 | 51.06 | 2 | 709.3 | 1.3 | 199.9 | 11.5 |
| 2 1 0 | 1.7850 | 51.13 | 2 | 575.5 | 0.8 | 150.3 | 6.5 |
| 1 4 −7 | 1.7734 | 51.49 | 2 | 137.7 | 0.0 | 81.0 | 1.9 |
| 2 1 −1 | 1.7704 | 51.58 | 2 | 171.9 | 0.1 | 102.2 | 2.9 |
| 0 6 6 | 1.7700 | 51.59 | 2 | 220.4 | 0.1 | 100.6 | 2.9 |
| 2 2 1 | 1.7665 | 51.70 | 2 | 86.1 | 0.0 | 72.5 | 1.5 |
| 1 1 −10 | 1.7642 | 51.78 | 2 | 197.6 | 0.1 | 91.7 | 2.4 |
| 0 5 9 | 1.7556 | 52.05 | 2 | 140.6 | 0.0 | 71.5 | 1.4 |
| 1 −5 2 | 1.7497 | 52.24 | 2 | 126.4 | 0.0 | 72.8 | 1.5 |
| 1 6 5 | 1.7344 | 52.74 | 2 | 235.9 | 0.1 | 90.2 | 2.2 |
| −1 2 10 | 1.7270 | 52.98 | 2 | 191.2 | 0.1 | 94.5 | 2.4 |
| 1 0 11 | 1.7237 | 53.09 | 2 | 235.9 | 0.1 | 117.6 | 3.7 |
| 0 6 −4 | 1.7218 | 53.15 | 2 | 331.2 | 0.3 | 107.9 | 3.1 |
| 1 0 −11 | 1.6716 | 54.88 | 2 | 167.8 | 0.1 | 79.1 | 1.6 |
| 0 7 2 | 1.6407 | 56.00 | 2 | 211.0 | 0.1 | 79.4 | 1.6 |
| −2 2 2 | 1.6022 | 57.47 | 2 | 113.5 | 0.0 | 92.8 | 2.0 |
| 2 3 6 | 1.5907 | 57.93 | 2 | 172.7 | 0.1 | 79.0 | 1.5 |
| 1 3 12 | 1.5887 | 58.01 | 2 | 200.5 | 0.1 | 87.9 | 1.8 |
| 1 6 8 | 1.5873 | 58.06 | 2 | 227.1 | 0.1 | 83.8 | 1.6 |
| 1 6 −5 | 1.5725 | 58.66 | 2 | 60.5 | 0.0 | 94.8 | 2.1 |
| 1 −3 10 | 1.5549 | 59.39 | 2 | 228.7 | 0.1 | 87.3 | 1.7 |
| −1 6 4 | 1.5511 | 59.55 | 2 | 258.5 | 0.1 | 81.2 | 1.5 |
| −1 5 8 | 1.5489 | 59.64 | 2 | 160.2 | 0.0 | 84.8 | 1.6 |
| 2 3 7 | 1.5452 | 59.80 | 2 | 121.9 | 0.0 | 81.9 | 1.5 |
| 1 5 −8 | 1.5313 | 60.40 | 2 | 206.6 | 0.1 | 85.6 | 1.6 |
| −1 2 12 | 1.5247 | 60.69 | 2 | 212.6 | 0.1 | 92.7 | 1.9 |
| 2 1 8 | 1.5227 | 60.78 | 2 | 120.8 | 0.0 | 110.9 | 2.7 |
| 1 3 13 | 1.4952 | 62.02 | 2 | 231.4 | 0.1 | 90.1 | 1.7 |
| −1 5 9 | 1.4905 | 62.23 | 2 | 95.1 | 0.0 | 92.2 | 1.8 |
| −2 2 6 | 1.4750 | 62.96 | 2 | 337.7 | 0.2 | 87.7 | 1.6 |
| 1 5 −9 | 1.4585 | 63.76 | 2 | 198.9 | 0.1 | 94.4 | 1.8 |
| 2 5 6 | 1.4486 | 64.25 | 2 | 71.1 | 0.0 | 84.3 | 1.4 |
| 1 −4 10 | 1.4356 | 64.90 | 2 | 184.7 | 0.1 | 113.6 | 2.6 |
| −2 2 7 | 1.4313 | 65.12 | 2 | 245.1 | 0.1 | 112.6 | 2.5 |
| 2 −3 5 | 1.4210 | 65.65 | 2 | 329.4 | 0.2 | 93.1 | 1.7 |
| 2 4 −6 | 1.4125 | 66.10 | 2 | 254.1 | 0.1 | 84.7 | 1.4 |
| 2 6 1 | 1.4088 | 66.29 | 2 | 166.9 | 0.0 | 103.0 | 2.0 |
| 2 6 0 | 1.4005 | 66.74 | 2 | 57.9 | 0.0 | 88.7 | 1.5 |
| 0 1 −15 | 1.3871 | 67.47 | 2 | 169.5 | 0.0 | 102.3 | 2.0 |
| −1 6 9 | 1.3700 | 68.42 | 2 | 258.6 | 0.1 | 96.3 | 1.7 |

## Limits

Texture, absorption, anomalous scattering and diffuse scattering are left out. No thermal factors or expansion could be calculated for S3, since too many of its interpolated phonons in the learned potential are imaginary.


DFT did not finish relaxing S3, so its peaks' angles, and their shifts in the learned potential's cell, are for a cell that isn't
  at DFT's minimum.